# Thermoelectric transport: KTlV6Ag2Au2O18, polymorph F1

The bands are VASP's, in r²SCAN, with a Hubbard U where the polymorph has one.

The nominal charges in KTlV6Ag2Au2O18 are K +1, Tl +1, V +5, Ag +1, Au +1 and O -2.

## Thermoelectric transport in KTlV6Ag2Au2O18 (F1)

The values are those of one ordering, F1-3, which stands for 68% of the polymorph at 300 K. The other orderings are left out, and so is the scattering by disorder. The bands, and any rates of scattering, are those of the calculation of the carriers.

### From the bands alone

The Seebeck coefficient S is the mean entropy that a carrier takes with it, over its charge. It depends on how the time between collisions changes with energy, and not on its size, so with few carriers, all of one kind, the bands nearly settle it. Rigid bands are filled to each doping. Two simple models show how much it hangs on the scattering: one time for all carriers, and a rate in proportion to the density of states, as sound waves give. σ/τ is the conductivity for each second of that one time. A mean S is tr(σS)/tr σ, in which each direction counts by its conductivity, so off-diagonal terms can put it outside the three entries shown. The second model's rate can turn the sign of S, which is that model's doing and no prediction. Where heat excites about as many carriers as the doping gives, electrons and holes cancel in S, which then hangs on the gap and on the ratio of their times.

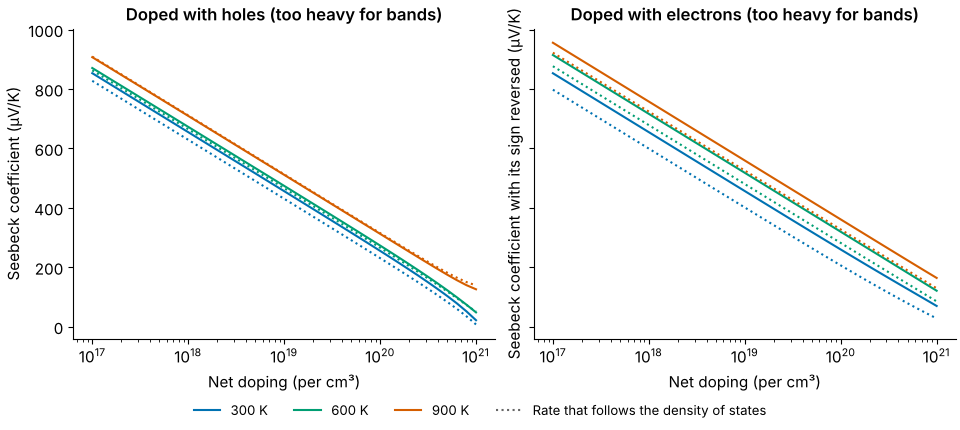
The Seebeck coefficient of KTlV6Ag2Au2O18 (F1) from its bands alone, for grains side by side. Solid lines give every carrier the same time between collisions, and dotted ones a rate of scattering in proportion to the density of states. Where the carriers are too heavy for bands, the values are only formal.

With holes, which are too heavy for band transport, so that these are formal values, BoltzTraP2's sums give the following, with S in μV/K:

| T (K) | Net doping per cm³ | Fermi level into the band (eV) | S xx | S yy | S zz | Mean S | Mean S in the second model | σ/τ (S/(m s)) |
| --- | --- | --- | --- | --- | --- | --- | --- | --- |
| 300 | 10¹⁷ | −0.227 | +861 | +842 | +847 | +853 | +827 | 1.09×10¹⁴ |
| 300 | 3×10¹⁷ | −0.198 | +766 | +747 | +752 | +759 | +733 | 3.27×10¹⁴ |
| 300 | 10¹⁸ | −0.167 | +663 | +643 | +649 | +655 | +629 | 1.09×10¹⁵ |
| 300 | 3×10¹⁸ | −0.139 | +568 | +548 | +554 | +560 | +534 | 3.27×10¹⁵ |
| 300 | 10¹⁹ | −0.107 | +464 | +444 | +450 | +456 | +430 | 1.08×10¹⁶ |
| 300 | 3×10¹⁹ | −0.079 | +369 | +349 | +355 | +361 | +336 | 3.22×10¹⁶ |
| 300 | 10²⁰ | −0.047 | +263 | +244 | +249 | +255 | +231 | 1.03×10¹⁷ |
| 300 | 3×10²⁰ | −0.015 | +162 | +144 | +149 | +154 | +132 | 2.75×10¹⁷ |
| 300 | 10²¹ | +0.029 | +28 | +13 | +16 | +22 | +7 | 5.71×10¹⁷ |
| 600 | 10¹⁷ | −0.486 | +869 | +872 | +882 | +871 | +863 | 5.34×10¹³ |
| 600 | 3×10¹⁷ | −0.429 | +774 | +778 | +788 | +776 | +768 | 1.60×10¹⁴ |
| 600 | 10¹⁸ | −0.367 | +670 | +674 | +684 | +673 | +665 | 5.33×10¹⁴ |
| 600 | 3×10¹⁸ | −0.310 | +576 | +579 | +590 | +578 | +570 | 1.60×10¹⁵ |
| 600 | 10¹⁹ | −0.248 | +472 | +476 | +486 | +474 | +466 | 5.31×10¹⁵ |
| 600 | 3×10¹⁹ | −0.190 | +376 | +380 | +391 | +379 | +371 | 1.58×10¹⁶ |
| 600 | 10²⁰ | −0.127 | +270 | +275 | +286 | +273 | +266 | 5.09×10¹⁶ |
| 600 | 3×10²⁰ | −0.065 | +169 | +177 | +189 | +173 | +167 | 1.39×10¹⁷ |
| 600 | 10²¹ | +0.019 | +34 | +61 | +84 | +48 | +50 | 3.07×10¹⁷ |
| 900 | 10¹⁷ | −0.749 | +880 | +931 | +955 | +907 | +909 | 3.73×10¹³ |
| 900 | 3×10¹⁷ | −0.664 | +786 | +837 | +861 | +813 | +815 | 1.12×10¹⁴ |
| 900 | 10¹⁸ | −0.570 | +682 | +734 | +758 | +709 | +711 | 3.74×10¹⁴ |
| 900 | 3×10¹⁸ | −0.485 | +588 | +639 | +663 | +615 | +617 | 1.12×10¹⁵ |
| 900 | 10¹⁹ | −0.391 | +484 | +536 | +559 | +511 | +513 | 3.72×10¹⁵ |
| 900 | 3×10¹⁹ | −0.306 | +389 | +441 | +465 | +416 | +418 | 1.11×10¹⁶ |
| 900 | 10²⁰ | −0.210 | +283 | +338 | +363 | +312 | +315 | 3.60×10¹⁶ |
| 900 | 3×10²⁰ | −0.118 | +183 | +246 | +272 | +218 | +222 | 1.00×10¹⁷ |
| 900 | 10²¹ | +0.003 | +62 | +160 | +191 | +126 | +139 | 2.54×10¹⁷ |

With four different tenths of the k-points left out of the fit, the mean S at 300 K and 10¹⁹ holes per cm³ is +456.1, +456.1, +455.9 and +456.1.

With electrons, which are too heavy for band transport, so that these are formal values, BoltzTraP2's sums give the following, with S in μV/K:

| T (K) | Net doping per cm³ | Fermi level into the band (eV) | S xx | S yy | S zz | Mean S | Mean S in the second model | σ/τ (S/(m s)) |
| --- | --- | --- | --- | --- | --- | --- | --- | --- |
| 300 | 10¹⁷ | −0.203 | −849 | −850 | −861 | −853 | −798 | 5.06×10¹⁴ |
| 300 | 3×10¹⁷ | −0.175 | −754 | −756 | −766 | −758 | −703 | 1.52×10¹⁵ |
| 300 | 10¹⁸ | −0.144 | −651 | −652 | −662 | −655 | −599 | 5.06×10¹⁵ |
| 300 | 3×10¹⁸ | −0.115 | −556 | −557 | −568 | −560 | −505 | 1.52×10¹⁶ |
| 300 | 10¹⁹ | −0.084 | −453 | −454 | −464 | −456 | −401 | 5.03×10¹⁶ |
| 300 | 3×10¹⁹ | −0.055 | −358 | −360 | −370 | −362 | −307 | 1.50×10¹⁷ |
| 300 | 10²⁰ | −0.022 | −256 | −258 | −267 | −260 | −206 | 4.82×10¹⁷ |
| 300 | 3×10²⁰ | +0.012 | −165 | −169 | −175 | −168 | −118 | 1.31×10¹⁸ |
| 300 | 10²¹ | +0.059 | −69 | −79 | −77 | −70 | −28 | 3.13×10¹⁸ |
| 600 | 10¹⁷ | −0.470 | −916 | −919 | −921 | −914 | −877 | 2.50×10¹⁴ |
| 600 | 3×10¹⁷ | −0.414 | −822 | −825 | −827 | −820 | −782 | 7.51×10¹⁴ |
| 600 | 10¹⁸ | −0.351 | −718 | −721 | −724 | −716 | −678 | 2.50×10¹⁵ |
| 600 | 3×10¹⁸ | −0.295 | −624 | −626 | −629 | −622 | −584 | 7.51×10¹⁵ |
| 600 | 10¹⁹ | −0.232 | −520 | −522 | −525 | −518 | −480 | 2.50×10¹⁶ |
| 600 | 3×10¹⁹ | −0.175 | −425 | −428 | −431 | −423 | −385 | 7.44×10¹⁶ |
| 600 | 10²⁰ | −0.112 | −322 | −324 | −327 | −319 | −282 | 2.42×10¹⁷ |
| 600 | 3×10²⁰ | −0.052 | −227 | −230 | −232 | −225 | −188 | 6.81×10¹⁷ |
| 600 | 10²¹ | +0.022 | −125 | −128 | −128 | −121 | −85 | 1.82×10¹⁸ |
| 900 | 10¹⁷ | −0.758 | −959 | −957 | −966 | −956 | −922 | 1.50×10¹⁴ |
| 900 | 3×10¹⁷ | −0.673 | −865 | −863 | −872 | −861 | −828 | 4.49×10¹⁴ |
| 900 | 10¹⁸ | −0.580 | −761 | −759 | −768 | −758 | −724 | 1.50×10¹⁵ |
| 900 | 3×10¹⁸ | −0.494 | −666 | −664 | −674 | −663 | −629 | 4.49×10¹⁵ |
| 900 | 10¹⁹ | −0.401 | −563 | −561 | −570 | −559 | −526 | 1.49×10¹⁶ |
| 900 | 3×10¹⁹ | −0.315 | −468 | −466 | −475 | −465 | −431 | 4.46×10¹⁶ |
| 900 | 10²⁰ | −0.221 | −364 | −362 | −372 | −361 | −327 | 1.46×10¹⁷ |
| 900 | 3×10²⁰ | −0.133 | −270 | −268 | −278 | −267 | −233 | 4.19×10¹⁷ |
| 900 | 10²¹ | −0.031 | −168 | −164 | −176 | −164 | −129 | 1.20×10¹⁸ |

With four different tenths of the k-points left out of the fit, the mean S at 300 K and 10¹⁹ electrons per cm³ is −455.6, −455.7, −455.1 and −456.2.

### Limits

The error bar on a Seebeck coefficient from the bands alone is its largest change when a tenth of the k-points is left out of the fit. That covers the sampling alone, and not the functional or the model. Spin–orbit coupling is left out of F1-3, though heavy elements make up much of a band edge in the run that relaxed the cell, so that side's mass is uncertain. No power factor is given for holes. The holes' conductivity mass is over 3 electron masses, so they would go only about an atomic spacing between collisions, and band transport doesn't describe them. No power factor is given for electrons. The electrons' conductivity mass is over 3 electron masses, so they would go only about an atomic spacing between collisions, and band transport doesn't describe them. The holes are so heavy that they may hop, and the Seebeck coefficient of a band then doesn't apply. The electrons are so heavy that they may hop, and the Seebeck coefficient of a band then doesn't apply. The bands are taken as rigid, and as they are at 0 K. Whether the crystal can be doped so far, or survives these temperatures, isn't decided here.
